# Bound pairs of defects: Pd2SCl6, polymorph S2

The nominal charges in Pd2SCl6 are Pd +4, S -2 and Cl -1.

Defects of opposite charge attract, and two antisites that undo each other can sit side by side. So the cheapest neutral exchanges or pairs of vacancies were put in one cell and relaxed, the first on its chosen site and the second on the nearest site of its kind. A vacancy near its own interstitial wasn't tried. Such a pair may heal, but where it doesn't it can be much cheaper than the two apart. Such a cell is neutral, but its dipole still meets its images. That is taken away as for two point charges, of the size that the two have when apart, in the static permittivity, and half of it joins the error bar, taken at their nominal charges if those are larger.

The supercell of 72 atoms, the settings of VASP's r²SCAN+rVV10, the formation energy and the crystal's chemical potentials are those of the native point defects. There the perfect cell's energy was −742.6386 eV, and HSE06's band edges gave E_v = 0.901 eV and a gap of 2.51 eV.

## The Cl-on-S antisite with the S-on-Cl antisite

The two sites are 2.02 Å apart in the perfect crystal. VASP printed this energy after each step of the relaxation, in eV, and then these last iterations.

```
   1 F= -.73909263E+03 E0= -.73909263E+03  d E =-.179426E-27
   1 F= -.73962654E+03 E0= -.73962654E+03  d E =-.739627E+03
   2 F= -.73976042E+03 E0= -.73976042E+03  d E =-.739760E+03
   3 F= -.73984273E+03 E0= -.73984273E+03  d E =-.739843E+03
   4 F= -.73985604E+03 E0= -.73985604E+03  d E =-.739856E+03
   5 F= -.73987194E+03 E0= -.73987194E+03  d E =-.739872E+03
   6 F= -.73987625E+03 E0= -.73987625E+03  d E =-.739876E+03
   7 F= -.73987977E+03 E0= -.73987977E+03  d E =-.739880E+03
   8 F= -.73988130E+03 E0= -.73988130E+03  d E =-.739881E+03
   9 F= -.73988234E+03 E0= -.73988234E+03  d E =-.739882E+03
   1 F= -.73988281E+03 E0= -.73988281E+03  d E =-.989896E-17

       N       E                     dE             d eps       ncg     rms          rms(c)
...
DAV:   2    -0.739902999732E+03    0.53241E-01   -0.19385E-01   568   0.115E+00    0.122E+00
DAV:   3    -0.739883493807E+03    0.19506E-01   -0.89701E-02   584   0.679E-01    0.504E-01
DAV:   4    -0.739883236674E+03    0.25713E-03   -0.28454E-02   648   0.426E-01    0.447E-01
DAV:   5    -0.739883060831E+03    0.17584E-03   -0.46195E-03   612   0.195E-01    0.267E-01
DAV:   6    -0.739882913897E+03    0.14693E-03   -0.11116E-03   568   0.834E-02    0.177E-01
DAV:   7    -0.739882805592E+03    0.10831E-03   -0.69357E-04   496   0.725E-02
   1 F= -.73988281E+03 E0= -.73988281E+03  d E =-.989896E-17

  free  energy   TOTEN  =      -739.88280559 eV
  energy  without entropy=     -739.88280559  energy(sigma->0) =     -739.88280559
```

With the other k-point the same atoms gave this.

```
   1 F= -.73984241E+03 E0= -.73984241E+03  d E =-.136308E-17
```

Among the native defects, the two relaxed states gave these values.

| State | E_defect − E_perfect (eV) | Far atoms' constant (V) | E_corr (eV) | E_f against the pure elements, at E_F = 0 (eV) |
|---|---|---|---|---|
| Cl-on-S antisite at 0 | 3.561 | 0.000 | 0.000 | 1.63 |
| S-on-Cl antisite at 0 | −1.054 | 0.000 | 0.000 | 0.87 |

The pair's cell lies −739.8828 − (−742.6386) = 2.756 eV from the perfect one, and its largest force ended at 0.019 eV/Å. The relaxation and the second sampling of k took 17 min of wall time on 16 CPU cores. Far apart the two are cheapest at charges 0 and 0, where they cost (3.561) + (0.000) + (−1.054) + (0.000) = 2.507 eV, counting each one's difference and its correction. Their binding energy is 2.507 − (2.756) = −0.25 ± 0.03 eV, where a positive value means that they attract. The error bar covers the k-points, the corrections and the three relaxations, and leaves out strain between images and the functional. An exchange adds and removes nothing, so the pair costs 2.76 eV under any conditions.

At the undoped crystal's Fermi level at 600 K a lone defect can take another charge. In their lowest charges there, the two cost 2.19 eV when fixed by the rival phases, so against those the neutral pair is bound by −0.56 eV. A charged pair wasn't tried, and could bind more.

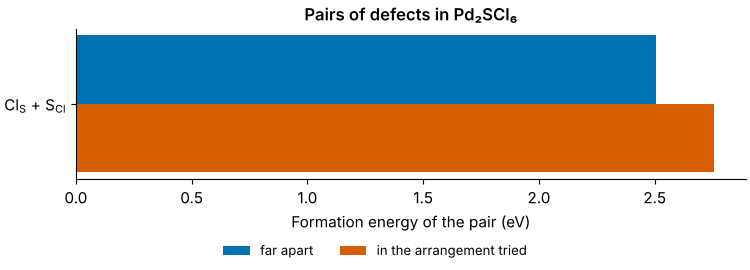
Each neutral pair's formation energy with its two defects far apart, and with the second on the nearest site of its kind to the first one's chosen site, which needn't be the closest pair in the crystal. The difference is their binding energy. A subscript is the site.

One arrangement of each pair was tried: the first defect on its chosen site, and the second on the nearest to that, which needn't be its own best. Another may bind more strongly.
